# Bound pairs of defects: TaVAu2O6, polymorph F2

The nominal charges in TaVAu2O6 are Ta +5, V +5, Au +1 and O -2.

Defects of opposite charge attract, and two antisites that undo each other can sit side by side. So the cheapest neutral exchanges or pairs of vacancies were put in one cell and relaxed, the first on its chosen site and the second on the nearest site of its kind. A vacancy near its own interstitial wasn't tried. Such a pair may heal, but where it doesn't it can be much cheaper than the two apart. Such a cell is neutral, but its dipole still meets its images. That is taken away as for two point charges, of the size that the two have when apart, in the static permittivity, and half of it joins the error bar, taken at their nominal charges if those are larger.

The supercell of 80 atoms, the settings of VASP's r²SCAN+rVV10, the formation energy and the crystal's chemical potentials are those of the native point defects. There the perfect cell's energy was −1735.0957 eV, and HSE06's band edges gave E_v = 3.693 eV and a gap of 1.41 eV.

## The Ta-on-V antisite with the V-on-Ta antisite

The two sites are 3.44 Å apart in the perfect crystal. VASP printed this energy after each step of the relaxation, in eV, and then these last iterations.

```
   1 F= -.17313340E+04 E0= -.17313340E+04  d E =-.295206E-25
   1 F= -.17330666E+04 E0= -.17330666E+04  d E =-.173307E+04
   2 F= -.17334238E+04 E0= -.17334238E+04  d E =-.173342E+04
   3 F= -.17334206E+04 E0= -.17334206E+04  d E =-.173342E+04
   4 F= -.17335815E+04 E0= -.17335815E+04  d E =-.173358E+04
   5 F= -.17335801E+04 E0= -.17335801E+04  d E =-.173358E+04
   6 F= -.17336205E+04 E0= -.17336205E+04  d E =-.173362E+04
   7 F= -.17336174E+04 E0= -.17336174E+04  d E =-.173362E+04
   8 F= -.17336243E+04 E0= -.17336243E+04  d E =-.173362E+04
   9 F= -.17336233E+04 E0= -.17336233E+04  d E =-.173362E+04
  10 F= -.17336248E+04 E0= -.17336248E+04  d E =-.173362E+04
   1 F= -.17336245E+04 E0= -.17336245E+04  d E =-.663156E-28

       N       E                     dE             d eps       ncg     rms          rms(c)
...
DAV:   2    -0.173364120239E+04    0.36337E-01   -0.21753E-01   760   0.151E+00    0.882E-01
DAV:   3    -0.173362956207E+04    0.11640E-01   -0.66832E-02   952   0.778E-01    0.624E-01
DAV:   4    -0.173362615048E+04    0.34116E-02   -0.33962E-02   944   0.571E-01    0.401E-01
DAV:   5    -0.173362473526E+04    0.14152E-02   -0.10248E-02   920   0.319E-01    0.193E-01
DAV:   6    -0.173362466155E+04    0.73710E-04   -0.54556E-03   904   0.187E-01    0.158E-01
DAV:   7    -0.173362451295E+04    0.14859E-03   -0.15191E-03   864   0.109E-01
   1 F= -.17336245E+04 E0= -.17336245E+04  d E =-.663156E-28

  free  energy   TOTEN  =     -1733.62451295 eV
  energy  without entropy=    -1733.62451295  energy(sigma->0) =    -1733.62451295
```

With the other k-point the same atoms gave this.

```
   1 F= -.17334743E+04 E0= -.17334743E+04  d E =-.295818E-30
```

Among the native defects, the two relaxed states gave these values.

| State | E_defect − E_perfect (eV) | Far atoms' constant (V) | E_corr (eV) | E_f against the pure elements, at E_F = 0 (eV) |
|---|---|---|---|---|
| Ta-on-V antisite at 0 | −35.617 | 0.000 | 0.000 | −1.02 |
| V-on-Ta antisite at 0 | 37.116 | 0.000 | 0.000 | 2.52 |

The pair's cell lies −1733.6245 − (−1735.0957) = 1.471 eV from the perfect one, and its largest force ended at 0.042 eV/Å. The relaxation and the second sampling of k took 17 min of wall time on 16 CPU cores. Far apart the two are cheapest at charges 0 and 0, where they cost (−35.617) + (0.000) + (37.116) + (0.000) = 1.499 eV, counting each one's difference and its correction. Their binding energy is 1.499 − (1.471) = 0.03 ± 0.01 eV, where a positive value means that they attract. The error bar covers the k-points, the corrections and the three relaxations, and leaves out strain between images and the functional. An exchange adds and removes nothing, so the pair costs 1.47 eV under any conditions.

## The Au-on-Ta antisite with the Ta-on-Au antisite

The two sites are 3.63 Å apart in the perfect crystal. VASP printed this energy after each step of the relaxation, in eV, and then these last iterations.

```
   1 F= -.17236791E+04 E0= -.17236778E+04  d E =-.244270E-02
   1 F= -.17238443E+04 E0= -.17238435E+04  d E =-.172384E+04
   2 F= -.17247279E+04 E0= -.17247221E+04  d E =-.172473E+04
   3 F= -.17248023E+04 E0= -.17248003E+04  d E =-.172480E+04
   4 F= -.17257437E+04 E0= -.17257437E+04  d E =-.172574E+04
   5 F= -.17259708E+04 E0= -.17259688E+04  d E =-.172597E+04
   6 F= -.17264724E+04 E0= -.17264720E+04  d E =-.172647E+04
   7 F= -.17265660E+04 E0= -.17265660E+04  d E =-.172657E+04
   8 F= -.17266373E+04 E0= -.17266373E+04  d E =-.172664E+04
   9 F= -.17258151E+04 E0= -.17258150E+04  d E =-.172582E+04
  10 F= -.17270557E+04 E0= -.17270557E+04  d E =-.172706E+04
  11 F= -.17267830E+04 E0= -.17267830E+04  d E =-.172678E+04
  12 F= -.17272076E+04 E0= -.17272076E+04  d E =-.172721E+04
  13 F= -.17273006E+04 E0= -.17273006E+04  d E =-.172730E+04
  14 F= -.17272950E+04 E0= -.17272950E+04  d E =-.172729E+04
  15 F= -.17272966E+04 E0= -.17272966E+04  d E =-.172730E+04
  16 F= -.17273310E+04 E0= -.17273310E+04  d E =-.172733E+04
  17 F= -.17273723E+04 E0= -.17273723E+04  d E =-.172737E+04
  18 F= -.17273716E+04 E0= -.17273716E+04  d E =-.172737E+04
  19 F= -.17273932E+04 E0= -.17273932E+04  d E =-.172739E+04
  20 F= -.17273906E+04 E0= -.17273906E+04  d E =-.172739E+04
  21 F= -.17274037E+04 E0= -.17274037E+04  d E =-.172740E+04
  22 F= -.17274016E+04 E0= -.17274016E+04  d E =-.172740E+04
  23 F= -.17274068E+04 E0= -.17274068E+04  d E =-.172741E+04
   1 F= -.17274059E+04 E0= -.17274059E+04  d E =-.854317E-06

       N       E                     dE             d eps       ncg     rms          rms(c)
...
DAV:   5    -0.172741304564E+04    0.18060E-02   -0.13187E-01   936   0.104E+00    0.109E+00
DAV:   6    -0.172740798161E+04    0.50640E-02   -0.61692E-02   944   0.733E-01    0.767E-01
DAV:   7    -0.172740662326E+04    0.13584E-02   -0.21700E-02   936   0.422E-01    0.405E-01
DAV:   8    -0.172740593360E+04    0.68965E-03   -0.75931E-03   912   0.229E-01    0.217E-01
DAV:   9    -0.172740589707E+04    0.36534E-04   -0.16687E-03   792   0.109E-01    0.157E-01
DAV:  10    -0.172740588793E+04    0.91423E-05   -0.37275E-04   408   0.629E-02
   1 F= -.17274059E+04 E0= -.17274059E+04  d E =-.854317E-06

  free  energy   TOTEN  =     -1727.40588793 eV
  energy  without entropy=    -1727.40588707  energy(sigma->0) =    -1727.40588750
```

With the other k-point the same atoms gave this.

```
   1 F= -.17274030E+04 E0= -.17274027E+04  d E =-.699580E-03
```

Among the native defects, the two relaxed states gave these values.

| State | E_defect − E_perfect (eV) | Far atoms' constant (V) | E_corr (eV) | E_f against the pure elements, at E_F = 0 (eV) |
|---|---|---|---|---|
| Au-on-Ta antisite at −2 | 17.604 | −0.113 | 0.272 | 12.46 |
| Ta-on-Au antisite at +2 | −8.333 | 0.085 | 0.328 | −2.59 |

The pair's cell lies −1727.4059 − (−1735.0957) = 7.690 eV from the perfect one, and its largest force ended at 0.091 eV/Å. The relaxation and the second sampling of k took 46 min of wall time on 16 CPU cores. Far apart the two are cheapest at charges −2 and +2, where they cost (17.604) + (0.272) + (−8.333) + (0.328) = 9.871 eV, counting each one's difference and its correction. Two such point charges attract by 0.995 eV among their images and by 0.916 eV alone, so +0.079 eV is added to the pair's cell. Their binding energy is 9.871 − (7.769) = 2.10 ± 0.29 eV, where a positive value means that they attract. The error bar covers the k-points, the corrections and the three relaxations, and leaves out strain between images and the functional. An exchange adds and removes nothing, so the pair costs 7.77 eV under any conditions.

At the undoped crystal's Fermi level at 600 K a lone defect can take another charge. In their lowest charges there, the two cost 9.51 eV when fixed by the rival phases, so against those the neutral pair is bound by 1.74 eV. A charged pair wasn't tried, and could bind more.

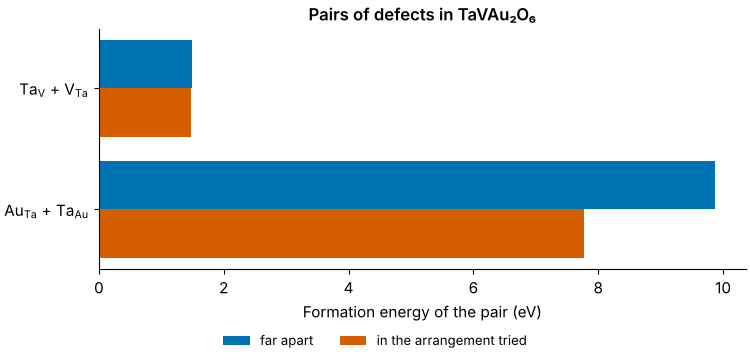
Each neutral pair's formation energy with its two defects far apart, and with the second on the nearest site of its kind to the first one's chosen site, which needn't be the closest pair in the crystal. The difference is their binding energy. A subscript is the site.

One arrangement of each pair was tried: the first defect on its chosen site, and the second on the nearest to that, which needn't be its own best. Another may bind more strongly.
